# The electronic properties of each polymorph of Na3Hg2HN6O19

The nominal charges in Na3Hg2HN6O19 are Na +1, Hg +2, H +1, N +5 and O -2. A search with a learned interatomic potential found its low states, of which a few were chosen to stand for the rest. The states were relaxed in DFT (VASP 6.6.1, r²SCAN+rVV10, PAW, a cutoff of 600 eV, no spin-orbit coupling and no U), keeping their symmetry. They were picked by the potential's energies, as the lowest states of the close polymorphs and of some unlike ones, with samples of the orderings, so some low states are left out. The relaxations used a coarser k-mesh than the final energies and bands. A structure is given by its space group, its conventional cell in Å and degrees, and one atom of each site, with its Wyckoff position and fractional coordinates. Wave vectors and meshes refer to the primitive cell that was calculated, which isn't always the one printed. An atom's neighbours are those within 1.2 times the distance of its nearest, with each distance scaled by the two atoms' covalent radii, and any within the sum of those radii.

The states, with their space group (at a looser tolerance than in the listed structures), their energy in meV per atom above the lowest in DFT and in the learned potential, their volume in Å³/atom, and their r²SCAN+rVV10 gap in eV:
F1-1 (one ordering of polymorph F1), P21: 0.0, 0.0, 12.06, 2.99 (6.83 in the hybrid)
S2 (an ordered state), P1: +1.2, +1.5, 12.06, 2.90 (6.76 in the hybrid)
S18 (an ordered state that relaxes into another polymorph), P1: +1.2, +3.8, 12.06, 2.90 (6.76 in the hybrid), not fully relaxed
S4 (an ordered state), P21: +1.3, +2.1, 12.03, 2.98 (6.80 in the hybrid)
S8 (an ordered state), P1: +2.4, +2.7, 12.03, 2.90 (6.75 in the hybrid)
F1-3 (an ordering of polymorph F1), P1: +2.4, +2.1, 12.14, 2.60 (6.49 in the hybrid)
F1-6 (an ordering of polymorph F1), P21: +3.2, +2.8, 12.18, 3.16 (6.95 in the hybrid)
S10 (an ordered state of polymorph S8), P1: +3.5, +3.2, 12.16, 2.60 (6.50 in the hybrid)
S17 (an ordered state), P1: +3.5, +3.7, 12.07, 2.68 (6.53 in the hybrid)
S22 (an ordered state of polymorph S2), P1: +3.5, +4.6, 12.14, 2.57 (6.45 in the hybrid)
S11 (an ordered state of polymorph S2), P1: +3.6, +3.3, 12.15, 2.56 (6.45 in the hybrid)
S14 (an ordered state), P1: +4.2, +3.6, 12.16, 2.57 (6.46 in the hybrid)
S16 (an ordered state), P1: +4.3, +3.7, 12.20, 2.87 (6.67 in the hybrid)
S15 (an ordered state), P1: +4.4, +3.7, 12.14, 2.64 (6.53 in the hybrid)
S25 (an ordered state of polymorph S15), P1: +5.3, +4.8, 12.12, 2.92 (6.65 in the hybrid)
S35 (an ordered state), P1: +6.0, +5.6, 12.19, 2.87 (6.68 in the hybrid)
F1-14 (an ordering of polymorph F1), P1: +6.3, +5.7, 12.14, 2.22 (6.04 in the hybrid)
S67 (an ordered state), P1: +7.3, +7.4, 12.09, 2.77 (6.62 in the hybrid)
S46 (an ordered state), P1: +7.4, +6.1, 12.33, 2.87 (6.68 in the hybrid)
S80 (an ordered state), P1: +8.3, +7.9, 12.26, 2.60 (6.49 in the hybrid)
S88 (an ordered state), P1: +11.1, +8.3, 12.56, 2.86 (6.74 in the hybrid)
F1-SQS (a special quasirandom structure of polymorph F1), P1: +11.2, +10.6, 12.16, 2.46 (6.17 in the hybrid)
S113 (an ordered state), P1: +11.6, +9.6, 12.40, 2.89 (6.60 in the hybrid)
S243 (an ordered state), P1: +17.1, +14.5, 12.68, 2.89 (6.80 in the hybrid)
S358 (an ordered state), P1: +20.4, +16.9, 12.70, 2.70 (6.46 in the hybrid)
The hybrid's share of exact exchange is 1/ε∞. For S2, S8, S10, S16, S35, S46, S67, S80, S88, S113, S243, S358, F1-14, F1-3, S11, S4, S22, S14, S15, S25, S17 and S18 it was taken from another low structure's ε∞. Any other ordering takes its framework's.

The polymorphs in DFT, with the static energy of the lowest state calculated for each, in meV per atom above the lowest of all and then against the competing mixture:
F1: 0.0, +13.1
S2: +1.2, +14.3
S4: +1.3, +14.4
S8: +2.4, +15.5
S17: +3.5, +16.6
S14: +4.2, +17.3
S16: +4.3, +17.4
S15: +4.4, +17.5
S35: +6.0, +19.1
S67: +7.3, +20.4
S46: +7.4, +20.5
S80: +8.3, +21.4
S88: +11.1, +24.2
S113: +11.6, +24.8
S243: +17.1, +30.2
S358: +20.4, +33.6
In static DFT Na3Hg2HN6O19 lies 13.1 meV/atom above NaNO3, HgHNO4 and HgN2O6, which are DFT's lowest mixture of the solids that the potential put in a mixture at any temperature. With the potential's free energies shifted by DFT, the lowest polymorph with DFT and its free energy above the products in meV per atom are F1 at +11.9 at 100 K, F1 at +10.0 at 300 K, F1 at +26.7 at 450 K, F1 at +70.9 at 600 K and F1 at +175.3 at 900 K. On that basis, at 100 and 300 K Na3Hg2HN6O19 is unstable, and would split into HgHNO4, HgN2O6 and NaNO3; at 450 and 600 K it is unstable, and would split into HgO, NaNO3, H2O gas, N2 gas and O2 gas; at 900 K it is unstable, and would split into NaNO3, H2O gas, Hg gas, N2 gas and O2 gas.

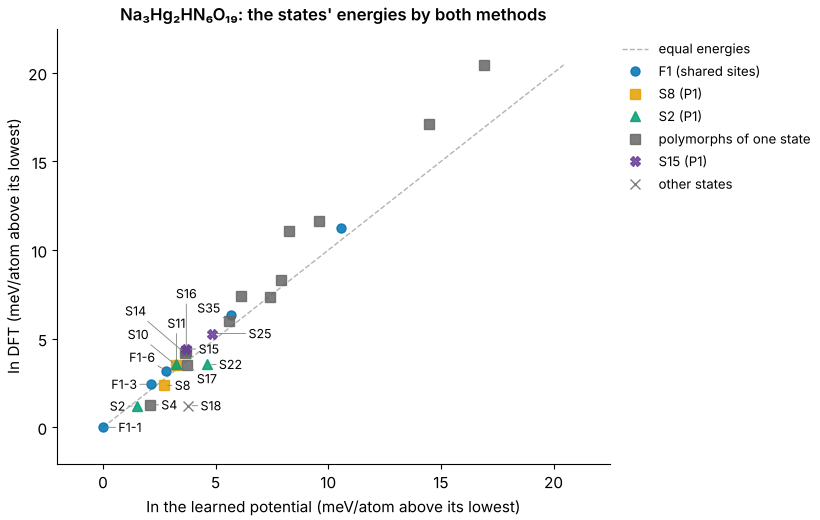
The static energies of the 25 states calculated in r²SCAN+rVV10 against the learned potential's, by polymorph. Both put F1-1 lowest. After a common shift the two differ by 1.2 meV/atom, as a root mean square.

## Each polymorph's properties

Each polymorph has its own properties, averaged over its own orderings and no others. An ordering's share is the potential's, for all the orderings that it stands for, times the Boltzmann factor of what DFT changes in the energy of its cell. Where one ordering's DFT energy is rough, its polymorph keeps the potential's shares, and DFT moves no weight. An error of 1 meV per atom in a large cell is several kT, so DFT's shares can fall on one ordering by chance, and the average under the potential's own shares follows in brackets. The spread is that over the orderings. The polymorphs' properties are for static structures, with no thermal expansion and no shift of the gap by vibrations.

Polymorph F1 at 100 K: F1-1 100%. That is 1.0 effective orderings, and the weights are the potential's.
volume: 12.06 Å³/atom
r²SCAN+rVV10 gap: 2.988 eV, spread 0.000 (2.988)
r²SCAN+rVV10 direct gap: 3.007 eV, spread 0.000 (3.007)
gap in the hybrid: 6.830 eV, spread 0.000 (6.830)
mean inverse hole mass: 0.05 per electron mass
mean inverse electron mass: 0.34 per electron mass
framework's ε∞: 2.65

Polymorph F1 at 200 K: F1-1 100%. That is 1.0 effective orderings, and DFT moved 0.2% of the weight.
volume: 12.06 Å³/atom, spread 0.00 (12.06)
r²SCAN+rVV10 gap: 2.987 eV, spread 0.012 (2.987)
r²SCAN+rVV10 direct gap: 3.006 eV, spread 0.013 (3.006)
gap in the hybrid: 6.830 eV, spread 0.011 (6.830)
mean inverse hole mass: 0.05 per electron mass, spread 0.00 (0.05)
mean inverse electron mass: 0.34 per electron mass, spread 0.00 (0.34)
framework's ε∞: 2.65

Polymorph F1 at 300 K: F1-1 98%, F1-3 1.7%. That is 1.0 effective orderings, and DFT moved 1.8% of the weight.
volume: 12.06 Å³/atom, spread 0.01 (12.06)
r²SCAN+rVV10 gap: 2.981 eV, spread 0.050 (2.975)
r²SCAN+rVV10 direct gap: 3.000 eV, spread 0.053 (2.994)
gap in the hybrid: 6.825 eV, spread 0.045 (6.819)
mean inverse hole mass: 0.04 per electron mass, spread 0.01 (0.04)
mean inverse electron mass: 0.34 per electron mass, spread 0.01 (0.34)
framework's ε∞: 2.65

Polymorph F1 at 450 K: F1-1 88%, F1-3 11%, F1-6 1.7%. That is 1.3 effective orderings, and DFT moved 6.4% of the weight.
volume: 12.07 Å³/atom, spread 0.03 (12.07)
r²SCAN+rVV10 gap: 2.949 eV, spread 0.124 (2.930)
r²SCAN+rVV10 direct gap: 2.966 eV, spread 0.129 (2.946)
gap in the hybrid: 6.795 eV, spread 0.112 (6.777)
mean inverse hole mass: 0.04 per electron mass, spread 0.01 (0.04)
mean inverse electron mass: 0.35 per electron mass, spread 0.03 (0.35)
framework's ε∞: 2.65, over 89% of the weight

Polymorph F1 at 600 K: F1-1 71%, F1-3 22%, F1-6 5.5%, F1-14 1.3%. That is 1.8 effective orderings, and DFT moved 8.7% of the weight.
volume: 12.08 Å³/atom, spread 0.04 (12.09)
r²SCAN+rVV10 gap: 2.901 eV, spread 0.186 (2.875)
r²SCAN+rVV10 direct gap: 2.915 eV, spread 0.193 (2.887)
gap in the hybrid: 6.749 eV, spread 0.171 (6.723)
mean inverse hole mass: 0.04 per electron mass, spread 0.02 (0.03)
mean inverse electron mass: 0.36 per electron mass, spread 0.05 (0.37)
framework's ε∞: 2.65, over 76% of the weight

Polymorph F1 at 750 K: F1-1 55%, F1-3 31%, F1-6 10%, F1-14 4.2%. That is 2.5 effective orderings, and DFT moved 8.4% of the weight.
volume: 12.10 Å³/atom, spread 0.05 (12.11)
r²SCAN+rVV10 gap: 2.853 eV, spread 0.234 (2.823)
r²SCAN+rVV10 direct gap: 2.864 eV, spread 0.241 (2.833)
gap in the hybrid: 6.702 eV, spread 0.219 (6.671)
mean inverse hole mass: 0.03 per electron mass, spread 0.02 (0.03)
mean inverse electron mass: 0.37 per electron mass, spread 0.06 (0.38)
framework's ε∞: 2.65, over 65% of the weight

Polymorph F1 at 900 K: F1-1 42%, F1-3 36%, F1-6 13%, F1-14 8.6%. That is 3.0 effective orderings, and DFT moved 7.1% of the weight.
volume: 12.11 Å³/atom, spread 0.05 (12.12)
r²SCAN+rVV10 gap: 2.808 eV, spread 0.273 (2.777)
r²SCAN+rVV10 direct gap: 2.817 eV, spread 0.279 (2.784)
gap in the hybrid: 6.656 eV, spread 0.259 (6.623)
mean inverse hole mass: 0.03 per electron mass, spread 0.02 (0.02)
mean inverse electron mass: 0.39 per electron mass, spread 0.07 (0.40)
framework's ε∞: 2.65, over 56% of the weight

Polymorph F1 at 1050 K: F1-3 37%, F1-1 33%, F1-6 16%, F1-14 14%. That is 3.4 effective orderings, and DFT moved 5.8% of the weight.
volume: 12.12 Å³/atom, spread 0.04 (12.12)
r²SCAN+rVV10 gap: 2.766 eV, spread 0.303 (2.734)
r²SCAN+rVV10 direct gap: 2.773 eV, spread 0.308 (2.740)
gap in the hybrid: 6.612 eV, spread 0.292 (6.578)
mean inverse hole mass: 0.02 per electron mass, spread 0.02 (0.02)
mean inverse electron mass: 0.40 per electron mass, spread 0.07 (0.41)
framework's ε∞: 2.65, over 49% of the weight

Polymorph F1 at 1200 K: F1-3 36%, F1-1 27%, F1-14 20%, F1-6 17%. That is 3.7 effective orderings, and DFT moved 5.3% of the weight.
volume: 12.12 Å³/atom, spread 0.04 (12.13)
r²SCAN+rVV10 gap: 2.727 eV, spread 0.325 (2.695)
r²SCAN+rVV10 direct gap: 2.733 eV, spread 0.330 (2.700)
gap in the hybrid: 6.571 eV, spread 0.317 (6.537)
mean inverse hole mass: 0.02 per electron mass, spread 0.02 (0.02)
mean inverse electron mass: 0.41 per electron mass, spread 0.08 (0.42)
framework's ε∞: 2.65, over 44% of the weight

Polymorph F1 at 1500 K: F1-3 33%, F1-14 31%, F1-6 18%, F1-1 18%. That is 3.7 effective orderings, and DFT moved 4.5% of the weight.
volume: 12.13 Å³/atom, spread 0.04 (12.13)
r²SCAN+rVV10 gap: 2.657 eV, spread 0.353 (2.628)
r²SCAN+rVV10 direct gap: 2.662 eV, spread 0.356 (2.632)
gap in the hybrid: 6.497 eV, spread 0.347 (6.466)
mean inverse hole mass: 0.02 per electron mass, spread 0.01 (0.02)
mean inverse electron mass: 0.43 per electron mass, spread 0.08 (0.44)
framework's ε∞: 2.65, over 36% of the weight

Polymorph F1 at 1800 K: F1-14 40%, F1-3 29%, F1-6 18%, F1-1 13%. That is 3.4 effective orderings, and DFT moved 4.0% of the weight.
volume: 12.14 Å³/atom, spread 0.03 (12.14)
r²SCAN+rVV10 gap: 2.600 eV, spread 0.363 (2.575)
r²SCAN+rVV10 direct gap: 2.603 eV, spread 0.367 (2.578)
gap in the hybrid: 6.436 eV, spread 0.360 (6.410)
mean inverse hole mass: 0.02 per electron mass, spread 0.01 (0.02)
mean inverse electron mass: 0.44 per electron mass, spread 0.07 (0.45)
framework's ε∞: 2.65, over 31% of the weight

Polymorph S2 at 100 K, from its state S2 alone, its lowest in free energy:
volume: 12.06 Å³/atom
r²SCAN+rVV10 gap: 2.904 eV
r²SCAN+rVV10 direct gap: 2.913 eV
gap in the hybrid: 6.761 eV
mean inverse hole mass: 0.01 per electron mass
mean inverse electron mass: 0.35 per electron mass

Polymorph S2 at 200 K, from its state S2 alone, its lowest in free energy:
volume: 12.06 Å³/atom
r²SCAN+rVV10 gap: 2.904 eV
r²SCAN+rVV10 direct gap: 2.913 eV
gap in the hybrid: 6.761 eV
mean inverse hole mass: 0.01 per electron mass
mean inverse electron mass: 0.35 per electron mass

Polymorph S2 at 300 K, from its state S2 alone, its lowest in free energy:
volume: 12.06 Å³/atom
r²SCAN+rVV10 gap: 2.904 eV
r²SCAN+rVV10 direct gap: 2.913 eV
gap in the hybrid: 6.761 eV
mean inverse hole mass: 0.01 per electron mass
mean inverse electron mass: 0.35 per electron mass

Polymorph S2 at 450 K, from its state S22 alone, its lowest in free energy:
volume: 12.14 Å³/atom
r²SCAN+rVV10 gap: 2.567 eV
r²SCAN+rVV10 direct gap: 2.568 eV
gap in the hybrid: 6.452 eV
mean inverse hole mass: 0.01 per electron mass
mean inverse electron mass: 0.38 per electron mass

Polymorph S2 at 600 K, from its state S22 alone, its lowest in free energy:
volume: 12.14 Å³/atom
r²SCAN+rVV10 gap: 2.567 eV
r²SCAN+rVV10 direct gap: 2.568 eV
gap in the hybrid: 6.452 eV
mean inverse hole mass: 0.01 per electron mass
mean inverse electron mass: 0.38 per electron mass

Polymorph S2 at 750 K, from its state S22 alone, its lowest in free energy:
volume: 12.14 Å³/atom
r²SCAN+rVV10 gap: 2.567 eV
r²SCAN+rVV10 direct gap: 2.568 eV
gap in the hybrid: 6.452 eV
mean inverse hole mass: 0.01 per electron mass
mean inverse electron mass: 0.38 per electron mass

Polymorph S2 at 900 K, from its state S22 alone, its lowest in free energy:
volume: 12.14 Å³/atom
r²SCAN+rVV10 gap: 2.567 eV
r²SCAN+rVV10 direct gap: 2.568 eV
gap in the hybrid: 6.452 eV
mean inverse hole mass: 0.01 per electron mass
mean inverse electron mass: 0.38 per electron mass

Polymorph S2 at 1050 K, from its state S22 alone, its lowest in free energy:
volume: 12.14 Å³/atom
r²SCAN+rVV10 gap: 2.567 eV
r²SCAN+rVV10 direct gap: 2.568 eV
gap in the hybrid: 6.452 eV
mean inverse hole mass: 0.01 per electron mass
mean inverse electron mass: 0.38 per electron mass

Polymorph S2 at 1200 K, from its state S22 alone, its lowest in free energy:
volume: 12.14 Å³/atom
r²SCAN+rVV10 gap: 2.567 eV
r²SCAN+rVV10 direct gap: 2.568 eV
gap in the hybrid: 6.452 eV
mean inverse hole mass: 0.01 per electron mass
mean inverse electron mass: 0.38 per electron mass

Polymorph S2 at 1500 K, from its state S22 alone, its lowest in free energy:
volume: 12.14 Å³/atom
r²SCAN+rVV10 gap: 2.567 eV
r²SCAN+rVV10 direct gap: 2.568 eV
gap in the hybrid: 6.452 eV
mean inverse hole mass: 0.01 per electron mass
mean inverse electron mass: 0.38 per electron mass

Polymorph S2 at 1800 K, from its state S22 alone, its lowest in free energy:
volume: 12.14 Å³/atom
r²SCAN+rVV10 gap: 2.567 eV
r²SCAN+rVV10 direct gap: 2.568 eV
gap in the hybrid: 6.452 eV
mean inverse hole mass: 0.01 per electron mass
mean inverse electron mass: 0.38 per electron mass

Polymorph S4, which is taken as one ordered structure:
volume: 12.03 Å³/atom
r²SCAN+rVV10 gap: 2.984 eV
r²SCAN+rVV10 direct gap: 3.004 eV
gap in the hybrid: 6.799 eV
mean inverse hole mass: 0.06 per electron mass
mean inverse electron mass: 0.31 per electron mass

Polymorph S8, which is taken as one ordered structure:
volume: 12.03 Å³/atom
r²SCAN+rVV10 gap: 2.903 eV
r²SCAN+rVV10 direct gap: 2.917 eV
gap in the hybrid: 6.752 eV
mean inverse hole mass: 0.02 per electron mass
mean inverse electron mass: 0.43 per electron mass

Polymorph S17, which is taken as one ordered structure:
volume: 12.07 Å³/atom
r²SCAN+rVV10 gap: 2.677 eV
r²SCAN+rVV10 direct gap: 2.683 eV
gap in the hybrid: 6.526 eV
mean inverse hole mass: 0.01 per electron mass
mean inverse electron mass: 0.59 per electron mass

Polymorph S14, which is taken as one ordered structure:
volume: 12.16 Å³/atom
r²SCAN+rVV10 gap: 2.571 eV
r²SCAN+rVV10 direct gap: 2.572 eV
gap in the hybrid: 6.460 eV
mean inverse hole mass: 0.02 per electron mass
mean inverse electron mass: 0.44 per electron mass

Polymorph S16, which is taken as one ordered structure:
volume: 12.20 Å³/atom
r²SCAN+rVV10 gap: 2.872 eV
r²SCAN+rVV10 direct gap: 2.886 eV
gap in the hybrid: 6.670 eV
mean inverse hole mass: 0.04 per electron mass
mean inverse electron mass: 0.40 per electron mass

Polymorph S15 at 100 K, from its state S15 alone, its lowest in free energy:
volume: 12.14 Å³/atom
r²SCAN+rVV10 gap: 2.642 eV
r²SCAN+rVV10 direct gap: 2.642 eV
gap in the hybrid: 6.531 eV
mean inverse hole mass: 0.02 per electron mass
mean inverse electron mass: 0.50 per electron mass

Polymorph S15 at 200 K, from its state S15 alone, its lowest in free energy:
volume: 12.14 Å³/atom
r²SCAN+rVV10 gap: 2.642 eV
r²SCAN+rVV10 direct gap: 2.642 eV
gap in the hybrid: 6.531 eV
mean inverse hole mass: 0.02 per electron mass
mean inverse electron mass: 0.50 per electron mass

Polymorph S15 at 300 K, from its state S15 alone, its lowest in free energy:
volume: 12.14 Å³/atom
r²SCAN+rVV10 gap: 2.642 eV
r²SCAN+rVV10 direct gap: 2.642 eV
gap in the hybrid: 6.531 eV
mean inverse hole mass: 0.02 per electron mass
mean inverse electron mass: 0.50 per electron mass

Polymorph S15 at 450 K, from its state S15 alone, its lowest in free energy:
volume: 12.14 Å³/atom
r²SCAN+rVV10 gap: 2.642 eV
r²SCAN+rVV10 direct gap: 2.642 eV
gap in the hybrid: 6.531 eV
mean inverse hole mass: 0.02 per electron mass
mean inverse electron mass: 0.50 per electron mass

Polymorph S15 at 600 K, from its state S25 alone, its lowest in free energy:
volume: 12.12 Å³/atom
r²SCAN+rVV10 gap: 2.924 eV
r²SCAN+rVV10 direct gap: 2.929 eV
gap in the hybrid: 6.649 eV
mean inverse hole mass: 0.05 per electron mass
mean inverse electron mass: 0.26 per electron mass

Polymorph S15 at 750 K, from its state S25 alone, its lowest in free energy:
volume: 12.12 Å³/atom
r²SCAN+rVV10 gap: 2.924 eV
r²SCAN+rVV10 direct gap: 2.929 eV
gap in the hybrid: 6.649 eV
mean inverse hole mass: 0.05 per electron mass
mean inverse electron mass: 0.26 per electron mass

Polymorph S15 at 900 K, from its state S25 alone, its lowest in free energy:
volume: 12.12 Å³/atom
r²SCAN+rVV10 gap: 2.924 eV
r²SCAN+rVV10 direct gap: 2.929 eV
gap in the hybrid: 6.649 eV
mean inverse hole mass: 0.05 per electron mass
mean inverse electron mass: 0.26 per electron mass

Polymorph S15 at 1050 K, from its state S25 alone, its lowest in free energy:
volume: 12.12 Å³/atom
r²SCAN+rVV10 gap: 2.924 eV
r²SCAN+rVV10 direct gap: 2.929 eV
gap in the hybrid: 6.649 eV
mean inverse hole mass: 0.05 per electron mass
mean inverse electron mass: 0.26 per electron mass

Polymorph S15 at 1200 K, from its state S25 alone, its lowest in free energy:
volume: 12.12 Å³/atom
r²SCAN+rVV10 gap: 2.924 eV
r²SCAN+rVV10 direct gap: 2.929 eV
gap in the hybrid: 6.649 eV
mean inverse hole mass: 0.05 per electron mass
mean inverse electron mass: 0.26 per electron mass

Polymorph S15 at 1500 K, from its state S25 alone, its lowest in free energy:
volume: 12.12 Å³/atom
r²SCAN+rVV10 gap: 2.924 eV
r²SCAN+rVV10 direct gap: 2.929 eV
gap in the hybrid: 6.649 eV
mean inverse hole mass: 0.05 per electron mass
mean inverse electron mass: 0.26 per electron mass

Polymorph S15 at 1800 K, from its state S25 alone, its lowest in free energy:
volume: 12.12 Å³/atom
r²SCAN+rVV10 gap: 2.924 eV
r²SCAN+rVV10 direct gap: 2.929 eV
gap in the hybrid: 6.649 eV
mean inverse hole mass: 0.05 per electron mass
mean inverse electron mass: 0.26 per electron mass

Polymorph S35, which is taken as one ordered structure:
volume: 12.19 Å³/atom
r²SCAN+rVV10 gap: 2.874 eV
r²SCAN+rVV10 direct gap: 2.876 eV
gap in the hybrid: 6.684 eV
mean inverse hole mass: 0.01 per electron mass
mean inverse electron mass: 0.42 per electron mass

Polymorph S67, which is taken as one ordered structure:
volume: 12.09 Å³/atom
r²SCAN+rVV10 gap: 2.773 eV
r²SCAN+rVV10 direct gap: 2.787 eV
gap in the hybrid: 6.617 eV
mean inverse hole mass: 0.02 per electron mass
mean inverse electron mass: 0.28 per electron mass

Polymorph S46, which is taken as one ordered structure:
volume: 12.33 Å³/atom
r²SCAN+rVV10 gap: 2.873 eV
r²SCAN+rVV10 direct gap: 2.887 eV
gap in the hybrid: 6.676 eV
mean inverse hole mass: 0.01 per electron mass
mean inverse electron mass: 0.43 per electron mass

Polymorph S80, which is taken as one ordered structure:
volume: 12.26 Å³/atom
r²SCAN+rVV10 gap: 2.604 eV
r²SCAN+rVV10 direct gap: 2.606 eV
gap in the hybrid: 6.492 eV
mean inverse hole mass: 0.03 per electron mass
mean inverse electron mass: 0.42 per electron mass

Polymorph S88, which is taken as one ordered structure:
volume: 12.56 Å³/atom
r²SCAN+rVV10 gap: 2.857 eV
r²SCAN+rVV10 direct gap: 2.862 eV
gap in the hybrid: 6.736 eV
mean inverse hole mass: 0.02 per electron mass
mean inverse electron mass: 0.46 per electron mass

Polymorph S113, which is taken as one ordered structure:
volume: 12.40 Å³/atom
r²SCAN+rVV10 gap: 2.893 eV
r²SCAN+rVV10 direct gap: 2.897 eV
gap in the hybrid: 6.601 eV
mean inverse hole mass: 0.03 per electron mass
mean inverse electron mass: 0.39 per electron mass

Polymorph S243, which is taken as one ordered structure:
volume: 12.68 Å³/atom
r²SCAN+rVV10 gap: 2.892 eV
r²SCAN+rVV10 direct gap: 2.918 eV
gap in the hybrid: 6.799 eV
mean inverse hole mass: 0.02 per electron mass
mean inverse electron mass: 0.49 per electron mass

Polymorph S358, which is taken as one ordered structure:
volume: 12.70 Å³/atom
r²SCAN+rVV10 gap: 2.699 eV
r²SCAN+rVV10 direct gap: 2.699 eV
gap in the hybrid: 6.458 eV
mean inverse hole mass: 0.05 per electron mass
mean inverse electron mass: 0.54 per electron mass

The average r²SCAN+rVV10 gap of polymorph F1 at 300 K, as each ordering's share times its value:
F1-1: 0.9815 × 2.988 = 2.9324
F1-3: 0.0171 × 2.605 = 0.0446
F1-6: 0.0014 × 3.158 = 0.0043
The sum is 2.9813 over shares of 1.0000, which gives 2.981 eV.

The average r²SCAN+rVV10 gap of polymorph F1 at 900 K, as each ordering's share times its value:
F1-1: 0.4233 × 2.988 = 1.2647
F1-3: 0.3562 × 2.605 = 0.9279
F1-6: 0.1346 × 3.158 = 0.4250
F1-14: 0.0860 × 2.221 = 0.1910
The sum is 2.8086 over shares of 1.0001, which gives 2.808 eV.

The mean density of states of polymorph F1 at 300 K, per eV and atom, every 0.2 eV from -8 eV, with each ordering's valence top or Fermi level at 0:
0.87 0.88 0.68 0.88 0.53 0.23 0.01 0.09 0.21 0.02 0.17 0.14 0.01 0.21 0.25 0.80 1.02 0.27 0.12 0.21 0.13 0.22 0.20 0.09 0.09 0.36 0.47 0.58 0.66 0.88 1.02 1.04 0.99 0.91 0.53 0.24 0.24 0.32 0.56 0.32 0.43 0.03 0.00 0.00 0.00 0.00 0.00 0.00 0.00 0.00 0.00 0.00 0.00 0.00 0.01 0.19 0.12 0.09 0.29 0.37 0.48 0.31 0.38 0.28 0.06 0.00 0.00 0.00 0.00 0.00 0.00

The mean density of states of polymorph F1 at 900 K, per eV and atom, every 0.2 eV from -8 eV, with each ordering's valence top or Fermi level at 0:
0.81 0.84 0.71 0.61 0.42 0.20 0.02 0.11 0.19 0.04 0.09 0.16 0.16 0.43 0.55 0.71 0.59 0.23 0.15 0.20 0.16 0.19 0.16 0.16 0.21 0.40 0.55 0.65 0.79 0.93 1.00 0.96 0.84 0.72 0.41 0.29 0.31 0.41 0.49 0.24 0.29 0.02 0.00 0.00 0.00 0.00 0.00 0.00 0.00 0.00 0.00 0.00 0.01 0.03 0.04 0.13 0.20 0.19 0.31 0.42 0.44 0.30 0.29 0.17 0.03 0.00 0.00 0.00 0.00 0.00 0.00

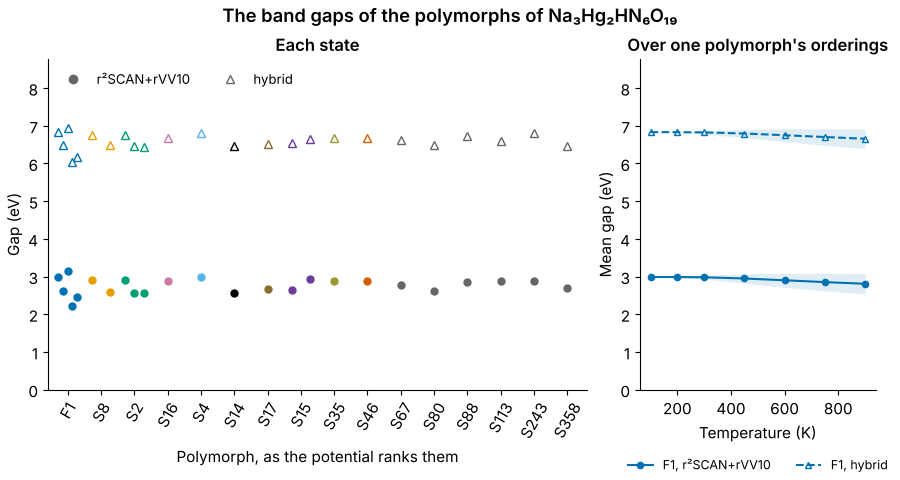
Left, the gaps of each polymorph's states that have DFT, with the hybrid's as triangles; in r²SCAN+rVV10 F1 has 2.22 to 3.16 eV, counting the cell that began quasirandom. Right, each polymorph with shared sites averaged over its own static orderings alone, with their spread shaded. In r²SCAN+rVV10 F1 has 2.98 eV at 300 K and 2.81 at 900 K.

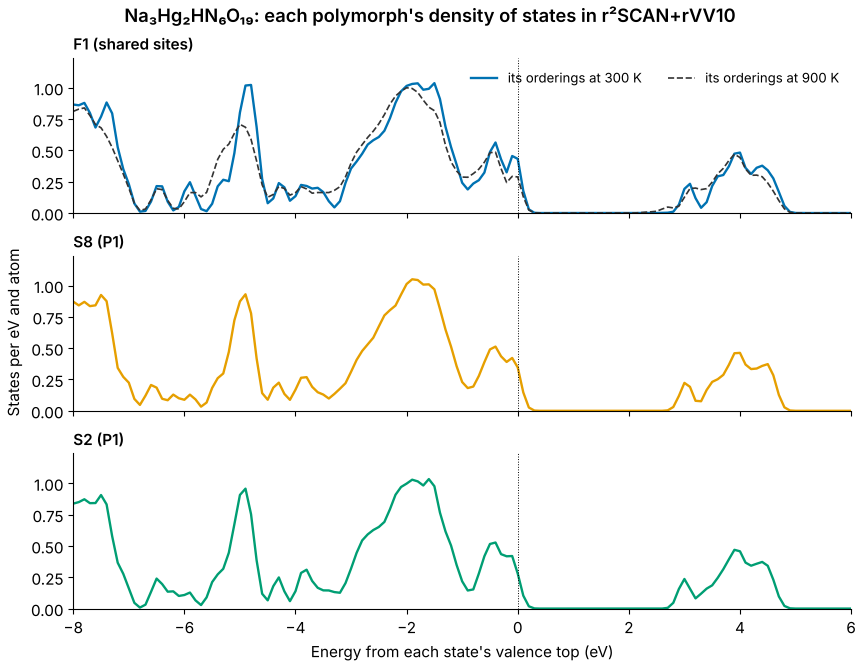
The density of states of F1, S8 and S2, the lowest 3 polymorphs in the potential at 300 K that have DFT. F1 is averaged over its own static orderings, as weighted at 300 and 900 K. Each state's valence top is put at 0, and each is smeared by 0.1 eV.
